# Thermal expansion and heat capacity: Tl4Bi3Sb13, polymorph F2

Tl4Bi3Sb13 is treated as an alloy, with no charges.

The phonons here are calculated in the learned interatomic potential that was used for the structure search.

A harmonic crystal doesn't expand. A real one does because its frequencies change with strain, so that straining it can lower the phonons' free energy at the cost of some elastic energy. Two routes are taken. The first expands to first order about the static structure, which gives every direction. The second finds the least of the free energy over several volumes, which also gives the bulk modulus against temperature, but it keeps the static shape of the cell at each volume. Neither includes the change of frequency that the phonons' own amplitudes bring.

Polymorph F2 is an ensemble of orderings, and the values are those of ordering F2-48 (Cm, 60 atoms) alone. It stands for 41% of the weight at 300 K, which is its own and that of any other orderings that weren't calculated and are assigned to it. It is periodic, so disorder among the sites isn't included.

## Ordering F2-48

The ordering (Cm, 60 atoms) was taken from DFT and relaxed again in the learned potential, since phonons need a structure at rest in the forces that are used. Its volume went from 31.776 to 30.456 Å³ per atom, a change of −4.2%, and the furthest that an atom moved within the cell was 0.325 Å. The conventional cell is then a = 22.330, b = 4.295 and c = 38.700 Å, with α = 90.0°, β = 100.0° and γ = 90.0°.

The force constants come from moving each of the 60 atoms of the primitive cell by ±0.02 Å along three axes, in a supercell of 1200 atoms. On a mesh of 18×8×2 wave vectors, which avoids Γ, the frequencies reach 5.01 THz and average 2.51 THz. As interpolated, the lowest is imaginary, at 0.21i THz, and the 0.16% of the modes that are imaginary or under 0.1 THz are left out of every sum.

The softest interpolated modes were calculated again in supercells that hold their wave vectors, which are given in the conventional cell's reciprocal axes.

| q | Atoms in the supercell | Lowest mode as interpolated (THz) | Calculated directly (THz) |
| --- | --- | --- | --- |
| (0, 4/9, 0) | 540 | 0.21i | 0.21i |
| (−1/2, −1/2, 0) | 120 | 0.19i | 0.19i |
| (−1, −1/2, 1/4) | 240 | 0.20i | 0.20i |

The mesh's modes are spread as follows, per atom of the crystal. Each mode is divided among the elements by their shares of its kinetic energy.

| Frequency (THz) | All | Sb | Tl | Bi |
| --- | --- | --- | --- | --- |
| 0.00 to 0.17 | 0.0024 | 0.0005 | 0.0012 | 0.0007 |
| 0.17 to 0.33 | 0.0244 | 0.0024 | 0.0147 | 0.0073 |
| 0.33 to 0.50 | 0.0515 | 0.0053 | 0.0322 | 0.0140 |
| 0.50 to 0.67 | 0.0689 | 0.0101 | 0.0391 | 0.0197 |
| 0.67 to 0.84 | 0.0806 | 0.0147 | 0.0414 | 0.0245 |
| 0.84 to 1.00 | 0.0935 | 0.0226 | 0.0464 | 0.0246 |
| 1.00 to 1.17 | 0.1186 | 0.0346 | 0.0537 | 0.0303 |
| 1.17 to 1.34 | 0.1603 | 0.0583 | 0.0652 | 0.0368 |
| 1.34 to 1.50 | 0.1679 | 0.0778 | 0.0547 | 0.0354 |
| 1.50 to 1.67 | 0.1771 | 0.0939 | 0.0500 | 0.0331 |
| 1.67 to 1.84 | 0.1763 | 0.1049 | 0.0432 | 0.0282 |
| 1.84 to 2.00 | 0.1602 | 0.1038 | 0.0319 | 0.0245 |
| 2.00 to 2.17 | 0.1689 | 0.0974 | 0.0372 | 0.0343 |
| 2.17 to 2.34 | 0.1654 | 0.0950 | 0.0336 | 0.0368 |
| 2.34 to 2.51 | 0.1337 | 0.0902 | 0.0197 | 0.0238 |
| 2.51 to 2.67 | 0.0984 | 0.0773 | 0.0126 | 0.0084 |
| 2.67 to 2.84 | 0.0709 | 0.0462 | 0.0156 | 0.0091 |
| 2.84 to 3.01 | 0.0044 | 0.0034 | 0.0010 | 0.0000 |
| 3.01 to 3.17 | 0.0104 | 0.0079 | 0.0015 | 0.0011 |
| 3.17 to 3.34 | 0.0356 | 0.0268 | 0.0019 | 0.0070 |
| 3.34 to 3.51 | 0.0451 | 0.0355 | 0.0001 | 0.0095 |
| 3.51 to 3.68 | 0.0772 | 0.0606 | 0.0000 | 0.0166 |
| 3.68 to 3.84 | 0.1244 | 0.1139 | 0.0001 | 0.0104 |
| 3.84 to 4.01 | 0.1773 | 0.1715 | 0.0001 | 0.0057 |
| 4.01 to 4.18 | 0.1873 | 0.1837 | 0.0001 | 0.0035 |
| 4.18 to 4.34 | 0.1865 | 0.1848 | 0.0001 | 0.0016 |
| 4.34 to 4.51 | 0.1156 | 0.1146 | 0.0000 | 0.0010 |
| 4.51 to 4.68 | 0.0753 | 0.0747 | 0.0000 | 0.0006 |
| 4.68 to 4.85 | 0.0302 | 0.0300 | 0.0000 | 0.0002 |
| 4.85 to 5.01 | 0.0072 | 0.0071 | 0.0000 | 0.0000 |

### Heat capacity and entropy

With x = hν/kT, a mode adds k·x²eˣ/(eˣ − 1)² to the heat capacity, k[x/(eˣ − 1) − ln(1 − e⁻ˣ)] to the entropy, and hν/2 + kT ln(1 − e⁻ˣ) to the free energy. These are averaged over the mesh, and given per atom. The mean square frequency is 7.93 THz², which corresponds to a Debye temperature of (h/k)·√(5⟨ν²⟩/3) = 174 K.

| T (K) | Free energy (meV) | Energy (meV) | Entropy (k) | Cv (k) | Cv (J/(g K)) |
| --- | --- | --- | --- | --- | --- |
| 0 | 15.58 | 15.58 | 0.0000 | 0.0000 | 0.0000 |
| 30 | 14.89 | 16.84 | 0.7534 | 1.1849 | 0.0651 |
| 40 | 14.07 | 18.04 | 1.1506 | 1.5806 | 0.0868 |
| 50 | 12.91 | 19.54 | 1.5379 | 1.8880 | 0.1037 |
| 75 | 8.63 | 24.18 | 2.4049 | 2.3642 | 0.1299 |
| 100 | 2.66 | 29.55 | 3.1213 | 2.6016 | 0.1429 |
| 125 | −4.73 | 35.31 | 3.7170 | 2.7300 | 0.1500 |
| 150 | −13.29 | 41.28 | 4.2220 | 2.8056 | 0.1541 |
| 200 | −33.33 | 53.56 | 5.0416 | 2.8853 | 0.1585 |
| 250 | −56.50 | 66.09 | 5.6900 | 2.9239 | 0.1606 |
| 300 | −82.20 | 78.73 | 6.2251 | 2.9453 | 0.1618 |
| 350 | −110.02 | 91.46 | 6.6802 | 2.9583 | 0.1625 |
| 400 | −139.68 | 104.22 | 7.0758 | 2.9669 | 0.1630 |
| 450 | −170.93 | 117.02 | 7.4257 | 2.9728 | 0.1633 |
| 500 | −203.62 | 129.84 | 7.7391 | 2.9770 | 0.1635 |
| 600 | −272.72 | 155.52 | 8.2824 | 2.9825 | 0.1638 |
| 700 | −346.12 | 181.23 | 8.7424 | 2.9858 | 0.1640 |
| 800 | −423.21 | 206.97 | 9.1413 | 2.9880 | 0.1641 |
| 900 | −503.53 | 232.73 | 9.4933 | 2.9895 | 0.1642 |
| 1000 | −586.72 | 258.49 | 9.8083 | 2.9906 | 0.1643 |

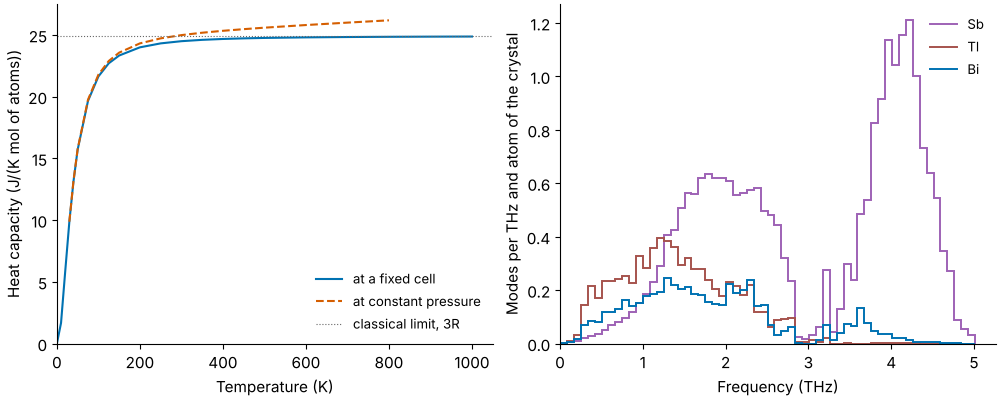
The lattice's heat capacity in ordering F2-48 (left), and the density of the phonons from which it comes, divided among the elements by their shares of each mode's kinetic energy (right). The curve at constant pressure ends before the strain from warming passes 1.7% in the mean or 3% in one direction.

### Stiffness

The cell was strained by ±0.6% in each of the six Voigt directions, with shears as engineering strains, and its atoms were relaxed each time. x, y and z are the Cartesian axes in which the conventional cell's unit vectors are a = (1.000, 0.000, −0.004), b = (0.000, 1.000, 0.000), c = (−0.170, 0.000, 0.985). Stresses are in GPa, and positive in tension.

| Strain | xx | yy | zz | yz | xz | xy | Energy (meV/atom) | Largest shift (Å) |
| --- | --- | --- | --- | --- | --- | --- | --- | --- |
| +xx | 0.387 | 0.187 | 0.162 | 0.000 | 0.031 | 0.000 | 0.222 | 0.042 |
| −xx | −0.392 | −0.199 | −0.174 | 0.000 | −0.029 | 0.000 | 0.224 | 0.046 |
| +yy | 0.188 | 0.380 | 0.149 | 0.000 | −0.038 | 0.000 | 0.218 | 0.035 |
| −yy | −0.194 | −0.391 | −0.160 | 0.000 | 0.039 | 0.000 | 0.222 | 0.035 |
| +zz | 0.166 | 0.150 | 0.216 | 0.000 | 0.002 | 0.000 | 0.123 | 0.038 |
| −zz | −0.176 | −0.161 | −0.233 | 0.000 | −0.001 | 0.000 | 0.132 | 0.030 |
| +yz | −0.002 | −0.004 | −0.005 | 0.125 | −0.001 | −0.063 | 0.071 | 0.056 |
| −yz | −0.002 | −0.004 | −0.005 | −0.125 | −0.001 | 0.063 | 0.071 | 0.056 |
| +xz | 0.032 | −0.041 | −0.005 | 0.000 | 0.089 | 0.000 | 0.051 | 0.057 |
| −xz | −0.028 | 0.031 | −0.002 | 0.000 | −0.081 | 0.000 | 0.049 | 0.058 |
| +xy | −0.001 | −0.001 | −0.001 | −0.062 | 0.000 | 0.128 | 0.073 | 0.032 |
| −xy | −0.001 | −0.001 | −0.001 | 0.062 | 0.000 | −0.128 | 0.073 | 0.031 |

Each column of the stiffness is the difference between two such stresses over 0.012. So C₁₁ = (0.387 − (−0.392))/0.012 = 64.9 GPa. Making the matrix symmetric and giving it the relaxed structure's symmetry changes no entry by more than 0.3 GPa.

| C (GPa) | xx | yy | zz | yz | xz | xy |
| --- | --- | --- | --- | --- | --- | --- |
| xx | 64.9 | 32.0 | 28.3 | 0.0 | 5.0 | 0.0 |
| yy | 32.0 | 64.3 | 25.8 | 0.0 | −6.3 | 0.0 |
| zz | 28.3 | 25.8 | 37.5 | 0.0 | 0.0 | 0.0 |
| yz | 0.0 | 0.0 | 0.0 | 20.8 | 0.0 | −10.4 |
| xz | 5.0 | −6.3 | 0.0 | 0.0 | 14.2 | 0.0 |
| xy | 0.0 | 0.0 | 0.0 | −10.4 | 0.0 | 21.3 |

Its least eigenvalue is 10.7 GPa, so it resists every strain. Its inverse is the compliance S, and one over the sum of S's upper left nine entries is the static bulk modulus under even pressure, 34.0 GPa.

### Grüneisen parameters

The force constants were calculated again in each of the twelve strained cells. A mode with eigenvector e and angular frequency ω then has γᵢ = −⟨e|∂D/∂εᵢ|e⟩/(2ω²) = −∂ln ω/∂εᵢ, where D is the dynamical matrix, and its volume parameter is the mean of γ along x, y and z. The optical modes at Γ are these. Each tensor is given the relaxed structure's symmetry, since a supercell can have less. Modes within 0.005 THz share their mean.

| Mode | THz | Mostly | γ xx | γ yy | γ zz | γ volume |
| --- | --- | --- | --- | --- | --- | --- |
| 4 | 0.27 | Tl 66% | 5.55 | 3.59 | −1.49 | 2.55 |
| 5 | 0.32 | Tl 51% | 1.50 | 7.95 | 2.38 | 3.94 |
| 6 | 0.36 | Sb 39% | 3.43 | 5.11 | 5.35 | 4.63 |
| 7 | 0.40 | Tl 44% | 2.45 | 5.63 | 0.37 | 2.82 |
| 8 | 0.42 | Bi 38% | 3.08 | 5.28 | 2.54 | 3.63 |
| 9 | 0.45 | Sb 40% | 1.58 | 2.43 | 2.51 | 2.18 |
| 10 | 0.53 | Sb 40% | 5.10 | 2.97 | 3.89 | 3.99 |
| 11 | 0.58 | Sb 61% | 2.38 | 2.12 | 4.45 | 2.98 |
| 12 | 0.61 | Tl 63% | −0.45 | 4.09 | 3.64 | 2.43 |
| 13 | 0.63 | Bi 42% | 3.67 | 3.05 | 1.22 | 2.65 |
| 14 | 0.65 | Tl 60% | 4.44 | 2.24 | 1.33 | 2.67 |
| 15 | 0.68 | Sb 41% | 2.93 | 1.66 | 2.24 | 2.28 |
| 16 | 0.70 | Tl 60% | 0.90 | 4.02 | 0.90 | 1.94 |
| 17 | 0.75 | Tl 69% | 0.90 | 2.18 | 2.15 | 1.74 |
| 18 | 0.75 | Tl 45% | 0.90 | 2.18 | 2.15 | 1.74 |
| 19 | 0.79 | Tl 63% | 2.30 | 1.29 | 0.29 | 1.29 |
| 20 | 0.83 | Tl 50% | 3.21 | 2.53 | 0.95 | 2.23 |
| 21 | 0.90 | Tl 65% | 1.70 | 1.66 | 1.84 | 1.73 |
| 22 | 0.93 | Sb 55% | 1.81 | 2.43 | 2.34 | 2.19 |
| 23 | 0.95 | Sb 47% | 3.80 | 1.38 | 2.24 | 2.48 |
| 24 | 1.00 | Tl 46% | 2.48 | 1.77 | 1.72 | 1.99 |
| 25 | 1.01 | Tl 51% | 1.45 | 2.56 | 2.26 | 2.09 |
| 26 | 1.03 | Tl 59% | 0.87 | 1.41 | 2.20 | 1.49 |
| 27 | 1.09 | Sb 41% | 1.37 | 1.41 | 2.41 | 1.73 |
| 28 | 1.11 | Tl 51% | 0.20 | 2.96 | 1.91 | 1.69 |
| 29 | 1.13 | Sb 52% | 0.15 | −0.05 | 0.35 | 0.15 |
| 30 | 1.14 | Sb 50% | 1.83 | 1.55 | 2.19 | 1.86 |
| 31 | 1.14 | Tl 48% | 1.83 | 1.55 | 2.19 | 1.86 |
| 32 | 1.16 | Tl 42% | 0.95 | 2.05 | 2.67 | 1.89 |
| 33 | 1.18 | Tl 69% | 2.24 | 2.37 | 1.85 | 2.16 |
| 34 | 1.19 | Tl 38% | 0.11 | 1.77 | 1.43 | 1.10 |
| 35 | 1.21 | Sb 44% | 1.70 | 1.34 | 1.65 | 1.56 |
| 36 | 1.22 | Sb 69% | 0.34 | 1.06 | 2.01 | 1.14 |
| 37 | 1.22 | Sb 52% | 0.34 | 1.06 | 2.01 | 1.14 |
| 38 | 1.25 | Sb 40% | 0.72 | 2.05 | 1.87 | 1.55 |
| 39 | 1.27 | Sb 71% | −0.43 | 0.66 | 1.22 | 0.48 |
| 40 | 1.29 | Tl 44% | 1.09 | 0.90 | 1.24 | 1.08 |
| 41 | 1.30 | Sb 62% | 0.84 | 1.32 | 1.94 | 1.37 |
| 42 | 1.31 | Sb 42% | 0.65 | 1.21 | 1.45 | 1.10 |
| 43 | 1.34 | Tl 48% | 1.23 | 1.76 | 1.78 | 1.59 |
| 44 | 1.34 | Sb 47% | 0.94 | 1.56 | 2.26 | 1.59 |
| 45 | 1.38 | Sb 43% | 1.08 | 1.34 | 1.59 | 1.33 |
| 46 | 1.38 | Sb 45% | 1.08 | 1.34 | 1.59 | 1.33 |
| 47 | 1.41 | Sb 71% | 1.18 | 1.41 | 1.73 | 1.44 |
| 48 | 1.41 | Tl 64% | 1.18 | 1.41 | 1.73 | 1.44 |
| 49 | 1.41 | Sb 52% | 1.18 | 1.41 | 1.73 | 1.44 |
| 50 | 1.45 | Tl 40% | 1.15 | 1.51 | 2.04 | 1.56 |
| 51 | 1.46 | Tl 43% | 1.95 | 2.19 | 2.73 | 2.29 |
| 52 | 1.48 | Sb 51% | 1.17 | 1.66 | 1.88 | 1.57 |
| 53 | 1.52 | Tl 52% | 0.74 | 2.13 | 2.33 | 1.73 |
| 54 | 1.52 | Sb 49% | 0.74 | 2.13 | 2.33 | 1.73 |
| 55 | 1.53 | Sb 52% | 0.78 | −0.38 | 0.71 | 0.37 |
| 56 | 1.54 | Sb 74% | 1.13 | 1.54 | 2.44 | 1.70 |
| 57 | 1.54 | Sb 65% | 1.55 | 1.34 | 1.73 | 1.54 |
| 58 | 1.56 | Sb 48% | 1.85 | 1.02 | 2.50 | 1.79 |
| 59 | 1.59 | Sb 81% | 1.54 | 1.97 | 2.93 | 2.15 |
| 60 | 1.59 | Sb 55% | 1.54 | 1.97 | 2.93 | 2.15 |
| 61 | 1.60 | Sb 59% | 1.44 | 1.23 | 2.21 | 1.63 |
| 62 | 1.63 | Sb 56% | 1.89 | 1.30 | 2.19 | 1.79 |
| 63 | 1.64 | Sb 47% | 2.01 | 1.94 | 2.60 | 2.18 |
| 64 | 1.68 | Sb 47% | 1.01 | 1.31 | 1.88 | 1.40 |
| 65 | 1.69 | Sb 59% | 1.40 | 1.41 | 1.82 | 1.54 |
| 66 | 1.70 | Tl 57% | 2.22 | 1.05 | 2.69 | 1.99 |
| 67 | 1.71 | Tl 50% | 2.22 | 1.31 | 2.39 | 1.97 |
| 68 | 1.74 | Sb 50% | 2.09 | 1.49 | 2.26 | 1.95 |
| 69 | 1.76 | Sb 67% | 1.51 | 0.97 | 1.70 | 1.40 |
| 70 | 1.77 | Tl 49% | 1.58 | 1.53 | 2.68 | 1.93 |
| 71 | 1.80 | Sb 59% | 1.30 | 0.84 | 1.92 | 1.36 |
| 72 | 1.82 | Sb 54% | 1.91 | 1.76 | 2.85 | 2.17 |
| 73 | 1.83 | Sb 71% | 1.91 | 1.76 | 2.85 | 2.17 |
| 74 | 1.85 | Sb 68% | 1.16 | 0.88 | 2.20 | 1.42 |
| 75 | 1.85 | Sb 58% | 1.85 | 1.62 | 2.53 | 2.00 |
| 76 | 1.86 | Sb 84% | 1.85 | 1.62 | 2.53 | 2.00 |
| 77 | 1.88 | Tl 42% | 2.12 | 1.57 | 2.27 | 1.99 |
| 78 | 1.88 | Sb 87% | 2.12 | 1.57 | 2.27 | 1.99 |
| 79 | 1.89 | Sb 73% | 1.41 | 1.20 | 2.61 | 1.74 |
| 80 | 1.92 | Sb 63% | 2.20 | 1.10 | 2.01 | 1.77 |
| 81 | 1.94 | Sb 89% | 1.85 | 1.78 | 3.36 | 2.33 |
| 82 | 1.94 | Sb 83% | 1.85 | 1.78 | 3.36 | 2.33 |
| 83 | 1.95 | Sb 79% | 2.10 | 1.40 | 2.81 | 2.11 |
| 84 | 1.97 | Sb 71% | 1.68 | 1.07 | 2.40 | 1.72 |
| 85 | 2.00 | Sb 50% | 2.24 | 1.32 | 1.98 | 1.85 |
| 86 | 2.01 | Bi 69% | 0.55 | 0.60 | 0.13 | 0.43 |
| 87 | 2.03 | Sb 69% | 1.98 | 1.60 | 2.10 | 1.89 |
| 88 | 2.05 | Sb 55% | 2.14 | 1.35 | 2.48 | 1.99 |
| 89 | 2.07 | Sb 74% | 2.12 | 1.51 | 2.18 | 1.94 |
| 90 | 2.10 | Tl 50% | 1.53 | 2.10 | 2.29 | 1.97 |
| 91 | 2.13 | Bi 43% | 1.84 | 1.26 | 2.13 | 1.74 |
| 92 | 2.13 | Sb 42% | 1.84 | 1.26 | 2.13 | 1.74 |
| 93 | 2.15 | Sb 95% | 2.09 | 1.59 | 2.20 | 1.96 |
| 94 | 2.17 | Sb 57% | 2.03 | 1.68 | 2.60 | 2.10 |
| 95 | 2.17 | Sb 95% | 2.03 | 1.68 | 2.60 | 2.10 |
| 96 | 2.19 | Sb 50% | 1.68 | 1.00 | 1.67 | 1.45 |
| 97 | 2.23 | Tl 42% | 1.68 | 2.29 | 2.38 | 2.12 |
| 98 | 2.27 | Sb 57% | 1.97 | 1.72 | 2.71 | 2.14 |
| 99 | 2.30 | Tl 63% | 1.72 | 1.79 | 1.73 | 1.75 |
| 100 | 2.31 | Bi 55% | 2.47 | 0.79 | 2.61 | 1.96 |
| 101 | 2.33 | Tl 43% | 1.88 | 1.88 | 2.40 | 2.05 |
| 102 | 2.37 | Sb 77% | 1.77 | 1.28 | 2.73 | 1.93 |
| 103 | 2.39 | Sb 77% | 2.03 | 0.85 | 2.35 | 1.74 |
| 104 | 2.45 | Sb 64% | 1.68 | 0.85 | 2.05 | 1.53 |
| 105 | 2.47 | Sb 77% | 1.88 | 1.52 | 3.58 | 2.33 |
| 106 | 2.49 | Sb 46% | 1.44 | 0.89 | 1.56 | 1.30 |
| 107 | 2.54 | Sb 68% | 1.56 | 0.87 | 1.60 | 1.34 |
| 108 | 2.58 | Sb 79% | 1.78 | 0.91 | 1.76 | 1.49 |
| 109 | 2.61 | Sb 75% | 1.87 | 1.08 | 1.99 | 1.65 |
| 110 | 2.62 | Sb 66% | 0.97 | 1.15 | 1.85 | 1.32 |
| 111 | 2.63 | Sb 72% | 1.73 | 1.17 | 1.94 | 1.61 |
| 112 | 2.65 | Sb 90% | 1.71 | 0.81 | 2.16 | 1.56 |
| 113 | 2.71 | Sb 45% | 2.62 | 1.02 | 3.00 | 2.21 |
| 114 | 2.74 | Sb 88% | 2.01 | 0.75 | 1.64 | 1.47 |
| 115 | 2.75 | Sb 94% | 1.68 | 0.74 | 1.61 | 1.34 |
| 116 | 2.79 | Tl 40% | 2.45 | 1.20 | 2.78 | 2.14 |
| 117 | 3.09 | Sb 83% | 1.93 | −1.11 | −2.46 | −0.55 |
| 118 | 3.11 | Sb 80% | −0.64 | 2.47 | −2.12 | −0.10 |
| 119 | 3.18 | Sb 73% | 0.73 | 1.16 | 2.22 | 1.37 |
| 120 | 3.30 | Sb 84% | −0.17 | 2.54 | −1.22 | 0.38 |
| 121 | 3.32 | Sb 86% | 2.33 | −0.72 | −1.46 | 0.05 |
| 122 | 3.45 | Sb 81% | 1.27 | 1.18 | −0.50 | 0.65 |
| 123 | 3.46 | Sb 84% | 1.27 | 1.18 | −0.50 | 0.65 |
| 124 | 3.53 | Sb 80% | 0.47 | 2.02 | −0.20 | 0.76 |
| 125 | 3.59 | Sb 98% | 0.69 | 1.59 | −0.69 | 0.53 |
| 126 | 3.59 | Sb 81% | 0.69 | 1.59 | −0.69 | 0.53 |
| 127 | 3.62 | Sb 91% | 0.17 | 2.38 | −0.62 | 0.64 |
| 128 | 3.65 | Sb 77% | 2.20 | 0.15 | 0.01 | 0.79 |
| 129 | 3.67 | Sb 97% | 0.07 | 2.72 | −0.59 | 0.73 |
| 130 | 3.69 | Sb 87% | 1.91 | 0.00 | −0.45 | 0.49 |
| 131 | 3.75 | Sb 90% | 0.26 | 1.89 | −0.42 | 0.57 |
| 132 | 3.79 | Sb 81% | 1.35 | 0.43 | −0.18 | 0.53 |
| 133 | 3.81 | Sb 93% | 0.28 | 2.08 | −0.29 | 0.69 |
| 134 | 3.83 | Sb 91% | 1.88 | 0.21 | −0.27 | 0.61 |
| 135 | 3.88 | Sb 97% | 2.51 | −0.03 | −0.23 | 0.75 |
| 136 | 3.89 | Sb 87% | 1.54 | 0.48 | −0.02 | 0.67 |
| 137 | 3.92 | Sb 95% | 2.33 | 0.04 | −0.05 | 0.77 |
| 138 | 3.92 | Sb 97% | 0.75 | 1.20 | −0.33 | 0.54 |
| 139 | 3.93 | Sb 88% | 0.75 | 1.20 | −0.33 | 0.54 |
| 140 | 3.95 | Sb 94% | 0.39 | 1.20 | −0.29 | 0.43 |
| 141 | 3.97 | Sb 96% | 2.05 | 0.21 | −0.01 | 0.75 |
| 142 | 4.01 | Sb 99% | 2.11 | 0.11 | −0.03 | 0.73 |
| 143 | 4.02 | Sb 99% | 0.37 | 1.85 | −0.36 | 0.62 |
| 144 | 4.04 | Sb 95% | 0.38 | 1.70 | −0.11 | 0.66 |
| 145 | 4.05 | Sb 93% | 1.49 | 0.16 | −0.36 | 0.43 |
| 146 | 4.08 | Sb 99% | 1.40 | 0.37 | −0.32 | 0.48 |
| 147 | 4.11 | Sb 97% | 1.70 | 0.31 | −0.02 | 0.66 |
| 148 | 4.12 | Sb 98% | 0.49 | 1.37 | −0.07 | 0.60 |
| 149 | 4.14 | Sb 99% | 1.64 | 0.25 | −0.22 | 0.55 |
| 150 | 4.15 | Sb 100% | 0.41 | 1.65 | −0.06 | 0.67 |
| 151 | 4.17 | Sb 99% | 1.76 | 0.29 | −0.03 | 0.67 |
| 152 | 4.20 | Sb 97% | 0.76 | 0.89 | −0.17 | 0.49 |
| 153 | 4.20 | Sb 99% | 0.76 | 0.89 | −0.17 | 0.49 |
| 154 | 4.21 | Sb 99% | 1.28 | 0.47 | −0.15 | 0.53 |
| 155 | 4.24 | Sb 96% | 1.27 | 0.52 | −0.14 | 0.55 |
| 156 | 4.25 | Sb 100% | 0.77 | 0.93 | −0.06 | 0.55 |
| 157 | 4.25 | Sb 100% | 0.77 | 0.93 | −0.06 | 0.55 |
| 158 | 4.27 | Sb 97% | 0.49 | 0.63 | −0.47 | 0.22 |
| 159 | 4.29 | Sb 100% | 0.40 | 1.31 | 0.07 | 0.60 |
| 160 | 4.30 | Sb 97% | 0.77 | 0.71 | −0.15 | 0.44 |
| 161 | 4.34 | Sb 99% | 0.54 | 0.83 | −0.21 | 0.38 |
| 162 | 4.34 | Sb 99% | 0.54 | 0.83 | −0.21 | 0.38 |
| 163 | 4.37 | Sb 99% | 0.33 | 1.03 | −0.10 | 0.42 |
| 164 | 4.39 | Sb 98% | 1.11 | 0.69 | −0.07 | 0.58 |
| 165 | 4.43 | Sb 98% | 0.55 | 0.63 | −0.37 | 0.27 |
| 166 | 4.47 | Sb 98% | 0.69 | 0.78 | −0.23 | 0.41 |
| 167 | 4.48 | Sb 100% | 0.18 | 0.65 | −0.63 | 0.07 |
| 168 | 4.49 | Sb 100% | 0.57 | 0.69 | −0.06 | 0.40 |
| 169 | 4.49 | Sb 100% | 0.57 | 0.69 | −0.06 | 0.40 |
| 170 | 4.54 | Sb 98% | 0.55 | 0.94 | −0.15 | 0.45 |
| 171 | 4.58 | Sb 98% | 0.58 | 1.17 | −0.10 | 0.55 |
| 172 | 4.62 | Sb 99% | 0.50 | 1.22 | −0.05 | 0.55 |
| 173 | 4.62 | Sb 99% | 0.50 | 1.22 | −0.05 | 0.55 |
| 174 | 4.70 | Sb 99% | 0.43 | 1.13 | −0.23 | 0.45 |
| 175 | 4.73 | Sb 100% | 0.51 | 1.32 | 0.07 | 0.63 |
| 176 | 4.75 | Sb 100% | 0.43 | 1.32 | 0.03 | 0.59 |
| 177 | 4.81 | Sb 98% | 0.67 | 0.76 | −0.34 | 0.36 |
| 178 | 4.86 | Sb 98% | 0.80 | 0.93 | −0.29 | 0.48 |
| 179 | 4.95 | Sb 99% | 0.88 | 0.88 | −0.27 | 0.50 |
| 180 | 5.02 | Sb 100% | 0.96 | 0.97 | −0.22 | 0.57 |

Over the whole mesh, with the branches numbered by frequency at each wave vector:

| Branch | Range (THz) | Mean γ | Its standard deviation | Heat capacity at 300 K (k) | Mostly |
| --- | --- | --- | --- | --- | --- |
| 1 | 0.21i to 0.30 | 0.81 | 1.44 | 0.708 | Tl 61% |
| 2 | 0.14 to 0.38 | 1.67 | 1.45 | 1.000 | Tl 64% |
| 3 | 0.22 to 0.43 | 2.37 | 0.60 | 1.000 | Tl 68% |
| 4 | 0.26 to 0.48 | 2.21 | 0.88 | 1.000 | Tl 66% |
| 5 | 0.30 to 0.55 | 2.11 | 0.48 | 0.999 | Tl 61% |
| 6 | 0.33 to 0.60 | 2.07 | 0.51 | 0.999 | Tl 57% |
| 7 | 0.39 to 0.63 | 2.10 | 0.61 | 0.999 | Tl 58% |
| 8 | 0.42 to 0.69 | 1.93 | 0.42 | 0.999 | Tl 57% |
| 9 | 0.47 to 0.72 | 1.89 | 0.40 | 0.999 | Tl 56% |
| 10 | 0.52 to 0.78 | 1.80 | 0.32 | 0.999 | Tl 53% |
| 11 | 0.57 to 0.82 | 1.78 | 0.41 | 0.999 | Tl 52% |
| 12 | 0.62 to 0.85 | 1.57 | 0.43 | 0.999 | Tl 55% |
| 13 | 0.64 to 0.88 | 1.84 | 0.34 | 0.999 | Tl 50% |
| 14 | 0.65 to 0.94 | 1.69 | 0.34 | 0.998 | Tl 57% |
| 15 | 0.69 to 0.97 | 1.73 | 0.32 | 0.998 | Tl 56% |
| 16 | 0.71 to 1.00 | 1.64 | 0.38 | 0.998 | Tl 54% |
| 17 | 0.75 to 1.04 | 1.66 | 0.44 | 0.998 | Tl 50% |
| 18 | 0.78 to 1.07 | 1.53 | 0.46 | 0.998 | Tl 46% |
| 19 | 0.80 to 1.09 | 1.43 | 0.42 | 0.998 | Tl 44% |
| 20 | 0.83 to 1.10 | 1.48 | 0.45 | 0.998 | Tl 46% |
| 21 | 0.88 to 1.13 | 1.50 | 0.33 | 0.998 | Tl 49% |
| 22 | 0.91 to 1.16 | 1.49 | 0.34 | 0.998 | Tl 49% |
| 23 | 0.94 to 1.18 | 1.43 | 0.35 | 0.998 | Tl 47% |
| 24 | 0.97 to 1.21 | 1.33 | 0.40 | 0.997 | Tl 41% |
| 25 | 0.98 to 1.24 | 1.29 | 0.41 | 0.997 | Tl 42% |
| 26 | 1.00 to 1.27 | 1.14 | 0.49 | 0.997 | Sb 38% |
| 27 | 1.03 to 1.29 | 1.12 | 0.43 | 0.997 | Tl 38% |
| 28 | 1.05 to 1.31 | 1.16 | 0.42 | 0.997 | Tl 38% |
| 29 | 1.07 to 1.32 | 1.18 | 0.45 | 0.997 | Tl 38% |
| 30 | 1.09 to 1.34 | 1.11 | 0.47 | 0.997 | Sb 38% |
| 31 | 1.11 to 1.35 | 1.18 | 0.37 | 0.997 | Tl 40% |
| 32 | 1.14 to 1.37 | 1.25 | 0.37 | 0.997 | Tl 42% |
| 33 | 1.16 to 1.38 | 1.28 | 0.33 | 0.997 | Tl 43% |
| 34 | 1.17 to 1.39 | 1.29 | 0.40 | 0.996 | Tl 44% |
| 35 | 1.18 to 1.40 | 1.33 | 0.38 | 0.996 | Tl 43% |
| 36 | 1.20 to 1.42 | 1.40 | 0.31 | 0.996 | Tl 43% |
| 37 | 1.21 to 1.46 | 1.28 | 0.40 | 0.996 | Sb 42% |
| 38 | 1.23 to 1.47 | 1.21 | 0.38 | 0.996 | Sb 44% |
| 39 | 1.25 to 1.49 | 1.17 | 0.40 | 0.996 | Sb 46% |
| 40 | 1.26 to 1.50 | 1.22 | 0.38 | 0.996 | Sb 45% |
| 41 | 1.29 to 1.52 | 1.16 | 0.36 | 0.996 | Sb 49% |
| 42 | 1.29 to 1.53 | 1.15 | 0.33 | 0.996 | Sb 50% |
| 43 | 1.31 to 1.54 | 1.21 | 0.31 | 0.996 | Sb 49% |
| 44 | 1.32 to 1.57 | 1.21 | 0.32 | 0.995 | Sb 50% |
| 45 | 1.33 to 1.59 | 1.18 | 0.34 | 0.995 | Sb 51% |
| 46 | 1.35 to 1.60 | 1.13 | 0.37 | 0.995 | Sb 52% |
| 47 | 1.36 to 1.61 | 1.19 | 0.30 | 0.995 | Sb 51% |
| 48 | 1.38 to 1.63 | 1.20 | 0.23 | 0.995 | Sb 52% |
| 49 | 1.39 to 1.64 | 1.17 | 0.24 | 0.995 | Sb 54% |
| 50 | 1.42 to 1.66 | 1.17 | 0.23 | 0.995 | Sb 56% |
| 51 | 1.43 to 1.69 | 1.19 | 0.24 | 0.995 | Sb 55% |
| 52 | 1.45 to 1.70 | 1.25 | 0.30 | 0.995 | Sb 54% |
| 53 | 1.46 to 1.72 | 1.24 | 0.28 | 0.995 | Sb 53% |
| 54 | 1.48 to 1.72 | 1.21 | 0.30 | 0.994 | Sb 54% |
| 55 | 1.49 to 1.74 | 1.21 | 0.35 | 0.994 | Sb 54% |
| 56 | 1.51 to 1.75 | 1.28 | 0.38 | 0.994 | Sb 54% |
| 57 | 1.52 to 1.77 | 1.33 | 0.39 | 0.994 | Sb 55% |
| 58 | 1.54 to 1.78 | 1.35 | 0.42 | 0.994 | Sb 54% |
| 59 | 1.56 to 1.79 | 1.30 | 0.44 | 0.994 | Sb 58% |
| 60 | 1.59 to 1.81 | 1.34 | 0.33 | 0.994 | Sb 60% |
| 61 | 1.60 to 1.83 | 1.37 | 0.38 | 0.994 | Sb 60% |
| 62 | 1.61 to 1.84 | 1.40 | 0.34 | 0.994 | Sb 59% |
| 63 | 1.64 to 1.86 | 1.41 | 0.32 | 0.993 | Sb 58% |
| 64 | 1.66 to 1.87 | 1.40 | 0.35 | 0.993 | Sb 60% |
| 65 | 1.68 to 1.89 | 1.38 | 0.29 | 0.993 | Sb 63% |
| 66 | 1.70 to 1.90 | 1.38 | 0.32 | 0.993 | Sb 64% |
| 67 | 1.71 to 1.92 | 1.45 | 0.31 | 0.993 | Sb 62% |
| 68 | 1.72 to 1.94 | 1.46 | 0.31 | 0.993 | Sb 63% |
| 69 | 1.74 to 1.96 | 1.48 | 0.30 | 0.993 | Sb 64% |
| 70 | 1.76 to 1.98 | 1.50 | 0.28 | 0.993 | Sb 64% |
| 71 | 1.78 to 2.00 | 1.57 | 0.30 | 0.992 | Sb 62% |
| 72 | 1.80 to 2.01 | 1.64 | 0.28 | 0.992 | Sb 63% |
| 73 | 1.81 to 2.03 | 1.66 | 0.29 | 0.992 | Sb 61% |
| 74 | 1.82 to 2.05 | 1.67 | 0.26 | 0.992 | Sb 60% |
| 75 | 1.84 to 2.07 | 1.68 | 0.23 | 0.992 | Sb 61% |
| 76 | 1.85 to 2.08 | 1.65 | 0.28 | 0.992 | Sb 64% |
| 77 | 1.87 to 2.09 | 1.68 | 0.25 | 0.992 | Sb 63% |
| 78 | 1.89 to 2.11 | 1.64 | 0.28 | 0.991 | Sb 64% |
| 79 | 1.90 to 2.12 | 1.64 | 0.27 | 0.991 | Sb 64% |
| 80 | 1.92 to 2.14 | 1.68 | 0.28 | 0.991 | Sb 65% |
| 81 | 1.94 to 2.16 | 1.71 | 0.30 | 0.991 | Sb 60% |
| 82 | 1.95 to 2.17 | 1.67 | 0.21 | 0.991 | Sb 60% |
| 83 | 1.96 to 2.19 | 1.56 | 0.25 | 0.991 | Sb 54% |
| 84 | 1.99 to 2.22 | 1.59 | 0.22 | 0.991 | Sb 56% |
| 85 | 2.00 to 2.23 | 1.54 | 0.25 | 0.990 | Sb 56% |
| 86 | 2.02 to 2.25 | 1.56 | 0.23 | 0.990 | Sb 55% |
| 87 | 2.03 to 2.26 | 1.57 | 0.24 | 0.990 | Sb 52% |
| 88 | 2.05 to 2.27 | 1.65 | 0.23 | 0.990 | Sb 58% |
| 89 | 2.07 to 2.29 | 1.66 | 0.20 | 0.990 | Sb 54% |
| 90 | 2.09 to 2.30 | 1.65 | 0.22 | 0.990 | Sb 55% |
| 91 | 2.11 to 2.32 | 1.67 | 0.19 | 0.990 | Sb 54% |
| 92 | 2.12 to 2.33 | 1.69 | 0.19 | 0.989 | Sb 55% |
| 93 | 2.14 to 2.35 | 1.71 | 0.24 | 0.989 | Sb 58% |
| 94 | 2.16 to 2.36 | 1.74 | 0.22 | 0.989 | Sb 58% |
| 95 | 2.18 to 2.37 | 1.71 | 0.21 | 0.989 | Sb 58% |
| 96 | 2.20 to 2.39 | 1.75 | 0.21 | 0.989 | Sb 64% |
| 97 | 2.23 to 2.40 | 1.71 | 0.25 | 0.989 | Sb 63% |
| 98 | 2.25 to 2.44 | 1.71 | 0.24 | 0.988 | Sb 69% |
| 99 | 2.26 to 2.47 | 1.74 | 0.21 | 0.988 | Sb 73% |
| 100 | 2.28 to 2.49 | 1.73 | 0.21 | 0.988 | Sb 68% |
| 101 | 2.29 to 2.50 | 1.75 | 0.18 | 0.988 | Sb 63% |
| 102 | 2.30 to 2.52 | 1.76 | 0.21 | 0.988 | Sb 65% |
| 103 | 2.31 to 2.55 | 1.76 | 0.21 | 0.987 | Sb 60% |
| 104 | 2.34 to 2.59 | 1.76 | 0.17 | 0.987 | Sb 72% |
| 105 | 2.36 to 2.60 | 1.73 | 0.22 | 0.987 | Sb 74% |
| 106 | 2.39 to 2.63 | 1.68 | 0.19 | 0.987 | Sb 73% |
| 107 | 2.43 to 2.64 | 1.58 | 0.27 | 0.986 | Sb 71% |
| 108 | 2.45 to 2.66 | 1.64 | 0.18 | 0.986 | Sb 76% |
| 109 | 2.49 to 2.67 | 1.52 | 0.21 | 0.986 | Sb 79% |
| 110 | 2.52 to 2.70 | 1.59 | 0.11 | 0.986 | Sb 83% |
| 111 | 2.57 to 2.74 | 1.58 | 0.18 | 0.985 | Sb 81% |
| 112 | 2.61 to 2.76 | 1.76 | 0.31 | 0.985 | Sb 74% |
| 113 | 2.65 to 2.81 | 1.67 | 0.31 | 0.984 | Sb 75% |
| 114 | 2.71 to 2.83 | 1.86 | 0.32 | 0.984 | Sb 60% |
| 115 | 2.74 to 2.85 | 1.94 | 0.32 | 0.984 | Sb 43% |
| 116 | 2.76 to 3.10 | 1.45 | 0.19 | 0.982 | Sb 75% |
| 117 | 3.11 to 3.21 | −0.18 | 0.51 | 0.979 | Sb 77% |
| 118 | 3.14 to 3.25 | 1.23 | 0.50 | 0.978 | Sb 74% |
| 119 | 3.18 to 3.39 | 0.44 | 0.33 | 0.977 | Sb 74% |
| 120 | 3.32 to 3.48 | 0.82 | 0.31 | 0.975 | Sb 80% |
| 121 | 3.34 to 3.51 | 0.57 | 0.16 | 0.975 | Sb 80% |
| 122 | 3.45 to 3.58 | 0.69 | 0.13 | 0.974 | Sb 78% |
| 123 | 3.48 to 3.62 | 0.72 | 0.12 | 0.973 | Sb 76% |
| 124 | 3.53 to 3.64 | 0.77 | 0.19 | 0.973 | Sb 78% |
| 125 | 3.59 to 3.66 | 0.75 | 0.14 | 0.972 | Sb 79% |
| 126 | 3.60 to 3.69 | 0.68 | 0.16 | 0.972 | Sb 80% |
| 127 | 3.63 to 3.74 | 0.78 | 0.17 | 0.971 | Sb 89% |
| 128 | 3.65 to 3.76 | 0.78 | 0.20 | 0.971 | Sb 87% |
| 129 | 3.68 to 3.79 | 0.77 | 0.22 | 0.971 | Sb 90% |
| 130 | 3.69 to 3.83 | 0.74 | 0.18 | 0.970 | Sb 94% |
| 131 | 3.75 to 3.84 | 0.72 | 0.16 | 0.970 | Sb 95% |
| 132 | 3.77 to 3.85 | 0.73 | 0.14 | 0.970 | Sb 95% |
| 133 | 3.79 to 3.87 | 0.71 | 0.15 | 0.969 | Sb 95% |
| 134 | 3.80 to 3.89 | 0.71 | 0.13 | 0.969 | Sb 96% |
| 135 | 3.81 to 3.92 | 0.69 | 0.14 | 0.969 | Sb 96% |
| 136 | 3.83 to 3.94 | 0.70 | 0.12 | 0.968 | Sb 96% |
| 137 | 3.84 to 3.95 | 0.72 | 0.13 | 0.968 | Sb 97% |
| 138 | 3.84 to 3.97 | 0.69 | 0.13 | 0.968 | Sb 97% |
| 139 | 3.86 to 3.99 | 0.70 | 0.11 | 0.968 | Sb 97% |
| 140 | 3.89 to 4.00 | 0.67 | 0.14 | 0.967 | Sb 97% |
| 141 | 3.92 to 4.02 | 0.66 | 0.10 | 0.967 | Sb 97% |
| 142 | 3.94 to 4.04 | 0.63 | 0.08 | 0.967 | Sb 97% |
| 143 | 3.95 to 4.06 | 0.64 | 0.10 | 0.967 | Sb 97% |
| 144 | 3.96 to 4.10 | 0.65 | 0.06 | 0.966 | Sb 97% |
| 145 | 3.98 to 4.11 | 0.63 | 0.10 | 0.966 | Sb 97% |
| 146 | 3.99 to 4.12 | 0.63 | 0.12 | 0.966 | Sb 97% |
| 147 | 4.01 to 4.14 | 0.66 | 0.14 | 0.966 | Sb 98% |
| 148 | 4.02 to 4.17 | 0.67 | 0.11 | 0.965 | Sb 98% |
| 149 | 4.03 to 4.17 | 0.69 | 0.11 | 0.965 | Sb 98% |
| 150 | 4.05 to 4.20 | 0.64 | 0.12 | 0.965 | Sb 98% |
| 151 | 4.06 to 4.20 | 0.64 | 0.11 | 0.965 | Sb 98% |
| 152 | 4.08 to 4.21 | 0.63 | 0.10 | 0.964 | Sb 98% |
| 153 | 4.09 to 4.22 | 0.62 | 0.10 | 0.964 | Sb 99% |
| 154 | 4.11 to 4.24 | 0.63 | 0.11 | 0.964 | Sb 98% |
| 155 | 4.11 to 4.24 | 0.62 | 0.11 | 0.964 | Sb 99% |
| 156 | 4.13 to 4.26 | 0.62 | 0.10 | 0.964 | Sb 99% |
| 157 | 4.14 to 4.27 | 0.63 | 0.11 | 0.963 | Sb 99% |
| 158 | 4.16 to 4.28 | 0.61 | 0.13 | 0.963 | Sb 99% |
| 159 | 4.16 to 4.30 | 0.63 | 0.11 | 0.963 | Sb 99% |
| 160 | 4.18 to 4.30 | 0.63 | 0.12 | 0.963 | Sb 99% |
| 161 | 4.19 to 4.33 | 0.62 | 0.11 | 0.962 | Sb 99% |
| 162 | 4.21 to 4.34 | 0.62 | 0.12 | 0.962 | Sb 99% |
| 163 | 4.22 to 4.37 | 0.63 | 0.12 | 0.962 | Sb 99% |
| 164 | 4.23 to 4.39 | 0.64 | 0.10 | 0.961 | Sb 99% |
| 165 | 4.25 to 4.43 | 0.62 | 0.14 | 0.961 | Sb 99% |
| 166 | 4.26 to 4.47 | 0.61 | 0.13 | 0.961 | Sb 99% |
| 167 | 4.27 to 4.48 | 0.61 | 0.15 | 0.961 | Sb 99% |
| 168 | 4.29 to 4.49 | 0.60 | 0.16 | 0.960 | Sb 99% |
| 169 | 4.32 to 4.50 | 0.59 | 0.14 | 0.960 | Sb 99% |
| 170 | 4.33 to 4.54 | 0.63 | 0.12 | 0.959 | Sb 99% |
| 171 | 4.34 to 4.58 | 0.62 | 0.09 | 0.959 | Sb 99% |
| 172 | 4.36 to 4.62 | 0.61 | 0.07 | 0.959 | Sb 99% |
| 173 | 4.39 to 4.65 | 0.57 | 0.07 | 0.958 | Sb 99% |
| 174 | 4.43 to 4.69 | 0.57 | 0.07 | 0.958 | Sb 99% |
| 175 | 4.45 to 4.73 | 0.60 | 0.05 | 0.957 | Sb 99% |
| 176 | 4.48 to 4.75 | 0.59 | 0.06 | 0.956 | Sb 99% |
| 177 | 4.49 to 4.80 | 0.53 | 0.10 | 0.956 | Sb 99% |
| 178 | 4.52 to 4.86 | 0.55 | 0.06 | 0.955 | Sb 99% |
| 179 | 4.55 to 4.94 | 0.57 | 0.08 | 0.954 | Sb 100% |
| 180 | 4.56 to 5.01 | 0.60 | 0.05 | 0.953 | Sb 100% |

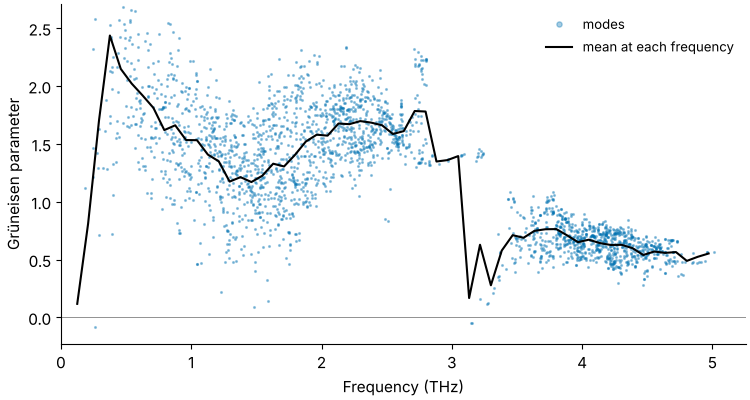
The volume Grüneisen parameters of 2,500 modes of ordering F2-48 picked at random from the mesh, of which 31 lie outside the plot. A positive one softens as the crystal swells. Modes with a negative one hold 0.8% of the heat capacity at 300 K.

### Expansion to first order

Warming at a fixed cell builds up a thermal pressure, positive in compression, whose slope with temperature is Σ c·γᵢ/V over the modes, where c is a mode's heat capacity. Letting the cell yield turns that into α = S·Σ c·γ/V. At 300 K, Cv = 2.9453 k per atom and V = 30.456 Å³ per atom, so Cv/V = 1.3352 MPa/K.

| Direction | γ, weighted by heat capacity | Thermal pressure's slope (MPa/K) | α (10⁻⁶/K) |
| --- | --- | --- | --- |
| xx | 1.292 | 1.724 | 18.35 |
| yy | 1.351 | 1.803 | 8.62 |
| zz | 1.007 | 1.344 | 16.10 |
| yz | 0.000 | 0.000 | 0.00 |
| xz | −0.391 | −0.522 | −39.39 |
| xy | 0.000 | 0.000 | 0.00 |

The first three add up to a volume coefficient of 43.1×10⁻⁶/K, and the shears are engineering strains. The tensor's principal values are −2.5, 8.6, 36.9×10⁻⁶/K. Zero-point motion alone swells the static cell by 0.21% in volume. The heat capacity at constant pressure adds T·V·α·C·α, which is 0.0592 k per atom at 300 K.

| T (K) | γ = αBV/Cv | α along a (10⁻⁶/K) | along b | along c | α volume | Volume over the static one (%) | Cp (J/(K mol of atoms)) |
| --- | --- | --- | --- | --- | --- | --- | --- |
| 30 | 1.375 | 9.20 | 0.85 | 17.47 | 21.75 | 0.232 | 9.869 |
| 40 | 1.329 | 10.67 | 1.96 | 21.47 | 28.03 | 0.257 | 13.174 |
| 50 | 1.277 | 12.12 | 3.15 | 23.15 | 32.17 | 0.287 | 15.747 |
| 75 | 1.191 | 14.78 | 5.41 | 23.90 | 37.59 | 0.375 | 19.753 |
| 100 | 1.150 | 16.25 | 6.67 | 23.66 | 39.95 | 0.473 | 21.774 |
| 125 | 1.129 | 17.08 | 7.39 | 23.39 | 41.15 | 0.574 | 22.887 |
| 150 | 1.117 | 17.57 | 7.81 | 23.20 | 41.84 | 0.678 | 23.560 |
| 200 | 1.105 | 18.10 | 8.27 | 22.96 | 42.54 | 0.889 | 24.310 |
| 250 | 1.099 | 18.35 | 8.50 | 22.84 | 42.88 | 1.103 | 24.717 |
| 300 | 1.095 | 18.50 | 8.62 | 22.77 | 43.07 | 1.318 | 24.980 |
| 350 | 1.093 | 18.59 | 8.70 | 22.72 | 43.18 | 1.533 | 25.174 |
| 400 | 1.092 | 18.64 | 8.75 | 22.69 | 43.25 | 1.749 | 25.329 |
| 450 | 1.091 | 18.68 | 8.78 | 22.67 | 43.30 | 1.966 | 25.463 |
| 500 | 1.091 | 18.71 | 8.81 | 22.66 | 43.34 | 2.182 | 25.582 |
| 600 | 1.090 | 18.75 | 8.84 | 22.64 | 43.39 | 2.616 | 25.796 |
| 700 | 1.089 | 18.77 | 8.86 | 22.63 | 43.41 | 3.050 | 25.992 |
| 800 | 1.089 | 18.79 | 8.87 | 22.62 | 43.43 | 3.484 | 26.177 |

Under 30 K the mesh is too coarse for the few modes that count. By 900 K the strain from warming has passed 1.7% in the mean or 3% in one direction, and a theory of first order gives no value.

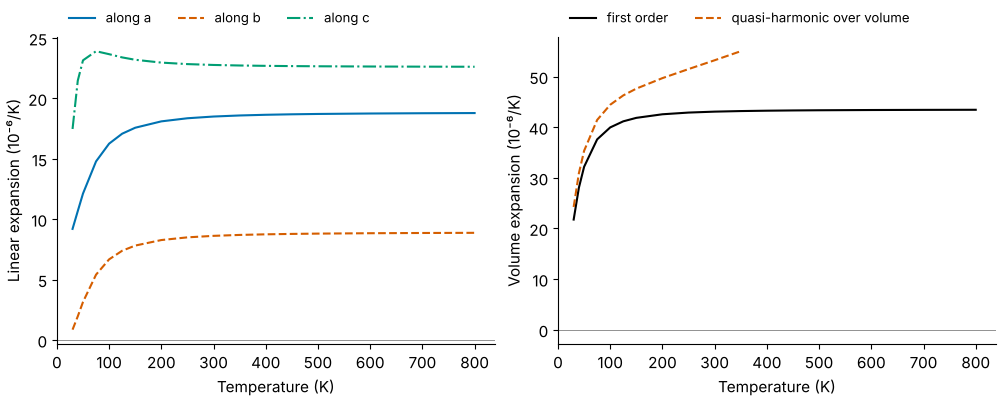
The coefficients of thermal expansion of ordering F2-48, along the conventional cell's axes to first order (left) and of its volume (right). The first-order curves end before the strain from warming passes 1.7% in the mean or 3% in one direction. The quasi-harmonic curve ends where its least free energy leaves the volumes in the fit, or at 1,000 K.

### The quasi-harmonic approximation over volume

At each of these volumes the cell's shape and the atoms were relaxed in the static potential, and the phonons were calculated again. Energies are in meV per atom, the static one being measured from the static minimum.

| Change (%) | Volume (Å³/atom) | Static energy | Static pressure (GPa) | Lowest mode (THz) | Mean (THz) | Phonons' free energy at 0 K | 300 K | 600 K | 900 K | In the fit |
| --- | --- | --- | --- | --- | --- | --- | --- | --- | --- | --- |
| −3.5 | 29.390 | 4.38 | 1.376 | 0.27i | 2.593 | 16.09 | −79.03 | −266.43 | −494.12 | yes |
| −2.0 | 29.847 | 1.37 | 0.742 | 0.25i | 2.557 | 15.86 | −80.41 | −269.18 | −498.23 | yes |
| −1.0 | 30.151 | 0.33 | 0.357 | 0.24i | 2.534 | 15.72 | −81.29 | −270.89 | −500.78 | yes |
| 0.0 | 30.456 | 0.00 | 0.000 | 0.21i | 2.512 | 15.58 | −82.20 | −272.72 | −503.53 | yes |
| 1.0 | 30.760 | 0.31 | −0.326 | 0.18i | 2.491 | 15.45 | −83.04 | −274.40 | −506.05 | yes |
| 2.0 | 31.065 | 1.22 | −0.628 | 0.13i | 2.470 | 15.32 | −84.05 | −276.45 | −509.16 | yes |
| 3.5 | 31.522 | 3.62 | −1.045 | 0.09i | 2.441 | 15.14 | −85.40 | −279.16 | −513.24 | no |
| 5.0 | 31.979 | 7.09 | −1.396 | 0.06i | 2.409 | 14.94 | −86.91 | −282.13 | −517.67 | no |
| 7.0 | 32.588 | 13.15 | −1.777 | 0.09 | 2.370 | 14.70 | −89.08 | −286.58 | −524.46 | no |
| 9.5 | 33.349 | 22.49 | −2.143 | 0.16i | 2.341 | 14.53 | −90.15 | −288.41 | −526.94 | no |

Modes that are imaginary or under 0.1 THz are left out of the sums, and take their entropy with them. So the fit uses the longest run of volumes round the static one in which a real lowest mode keeps a third of its frequency, the share that is left out changes by under 0.05%, the cell relaxed, and the results lie on smooth curves.

The static energy is fitted by a third-order Birch–Murnaghan curve, which gives the calculated pressures within 0.01 GPa, and the phonons' free energy by a parabola, which misses it at 300 K by at most 0.059 meV per atom. Their sum F is least at the equilibrium volume. There B = V·∂²F/∂V², α = (∂s/∂V)/B with s the entropy, and Cp = Cv + T·V·B·α².

| T (K) | Volume (Å³/atom) | B (GPa) | α volume (10⁻⁶/K) | The same to first order | Cp (J/(K mol of atoms)) |
| --- | --- | --- | --- | --- | --- |
| 0 | 30.5206 | 33.9 | 0.0 | 0.0 | 0.000 |
| 50 | 30.5487 | 33.6 | 35.3 | 32.2 | 15.768 |
| 75 | 30.5784 | 33.3 | 41.4 | 37.6 | 19.762 |
| 100 | 30.6111 | 33.0 | 44.4 | 39.9 | 21.773 |
| 125 | 30.6458 | 32.7 | 46.3 | 41.2 | 22.879 |
| 150 | 30.6818 | 32.4 | 47.6 | 41.8 | 23.547 |
| 200 | 30.7568 | 31.7 | 49.7 | 42.5 | 24.294 |
| 250 | 30.8347 | 31.1 | 51.5 | 42.9 | 24.705 |
| 300 | 30.9155 | 30.4 | 53.2 | 43.1 | 24.981 |
| 350 | 30.9993 | 29.6 | 55.0 | 43.2 | 25.196 |

By 400 K the least free energy has left the volumes in the fit, and no value is given.

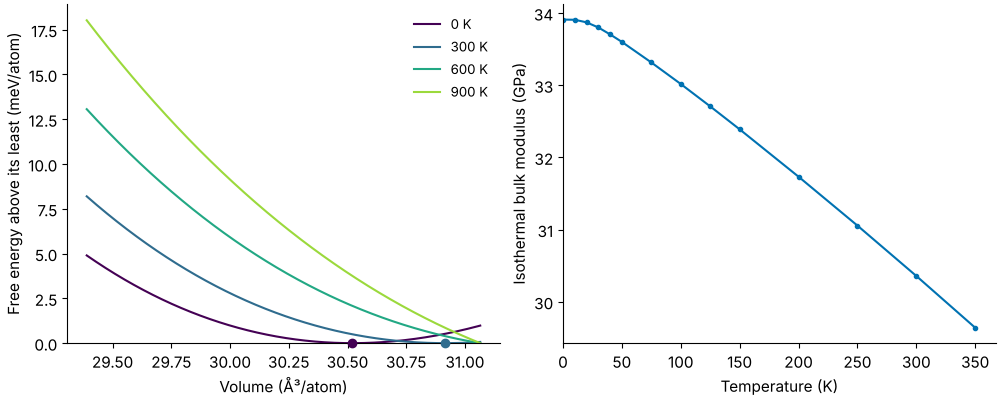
The fitted quasi-harmonic free energy of ordering F2-48 against volume, each curve measured from its own lowest value, with a dot on each minimum that lies inside the range (left). The bulk modulus is the curvature at the minimum (right).

### Error bars

The first-order calculation was repeated with a supercell of 900 atoms, a mesh of 14×6×2 and strains of ±1.0%. Its lowest mode is 0.21i THz. At 300 K the two runs give the following.

| Run | α along a (10⁻⁶/K) | along b | along c | α volume | γ = αBV/Cv | Static B (GPa) | Cp (J/(K mol of atoms)) | Entropy (J/(K mol of atoms)) |
| --- | --- | --- | --- | --- | --- | --- | --- | --- |
| Main | 18.50 | 8.62 | 22.77 | 43.07 | 1.10 | 33.96 | 24.98 | 51.76 |
| Repeated | 19.18 | 10.20 | 17.93 | 45.01 | 1.15 | 34.16 | 24.92 | 51.75 |

The fit over volume was repeated without an outer volume.

| Fit | B (GPa) | α volume (10⁻⁶/K) |
| --- | --- | --- |
| All volumes | 30.36 | 53.21 |
| Without the smallest | 28.93 | 58.16 |

| Value | Source | Arithmetic | Change |
| --- | --- | --- | --- |
| Volume expansion, first order (10⁻⁶/K) | supercell, mesh and strain | 45.01 − 43.07 | 1.94 |
| Volume expansion, first order (10⁻⁶/K) | the two theories | 53.21 − 43.07 | 10.14 |
| Volume expansion, quasi-harmonic over volume (10⁻⁶/K) | the two theories | 43.07 − 53.21 | −10.14 |
| Volume expansion, quasi-harmonic over volume (10⁻⁶/K) | the fit's range | 58.16 − 53.21 | 4.95 |
| Grüneisen parameter, αBV/Cv | supercell, mesh and strain | 1.15 − 1.10 | 0.05 |
| Grüneisen parameter, αBV/Cv | the two theories | 10.14 × 0.0254, which is BV/Cv in 10⁶ K | 0.26 |
| Cp (J/(K mol of atoms)) | supercell, mesh and strain | 24.92 − 24.98 | −0.06 |
| Cp (J/(K mol of atoms)) | the expansion's bar | 2 × 10.32/48.07 × 0.49, which is Cp − Cv; 48.07 is the sum of the principal expansions without their signs | 0.21 |
| Vibrational entropy (J/(K mol of atoms)) | supercell, mesh and strain | 51.75 − 51.76 | −0.01 |
| Static bulk modulus (GPa) | supercell, mesh and strain | 34.16 − 33.96 | 0.20 |
| Bulk modulus, quasi-harmonic over volume (GPa) | the fit's range | 28.93 − 30.36 | −1.43 |

A value's bar is the root of the sum of the squares of its changes, and at least one in the last place that is printed.

## The polymorph's values

| At 300 K | Value | Error bar | The bar covers |
| --- | --- | --- | --- |
| Volume expansion, first order (10⁻⁶/K) | 43.1 | ±10.3 | supercell, mesh and strain; the two theories |
| Volume expansion, quasi-harmonic over volume (10⁻⁶/K) | 53.2 | ±11.3 | the two theories; the fit's range |
| Grüneisen parameter, αBV/Cv | 1.10 | ±0.26 | supercell, mesh and strain; the two theories |
| Cp (J/(K mol of atoms)) | 24.98 | ±0.22 | supercell, mesh and strain; the expansion's bar |
| Vibrational entropy (J/(K mol of atoms)) | 51.76 | ±0.01 | supercell, mesh and strain |
| Static bulk modulus (GPa) | 34.0 | ±0.2 | supercell, mesh and strain |
| Bulk modulus, quasi-harmonic over volume (GPa) | 30.4 | ±1.4 | the fit's range |
| Cp (J/(g K)) | 0.165 | ±0.001 | supercell, mesh and strain; the expansion's bar |
| Debye temperature of the hot limit, from the mean square frequency (K) | 174 | not calculated | nothing |

The linear expansion of ordering F2-48 at 300 K, to first order and in 10⁻⁶/K, is:

| Run | Along a | Along b | Along c | Least principal value | Middle | Greatest |
| --- | --- | --- | --- | --- | --- | --- |
| Main | 18.5 | 8.6 | 22.8 | −2.5 | 8.6 | 36.9 |
| Repeated with other settings | 19.2 | 10.2 | 17.9 | 10.2 | 10.8 | 24.0 |

As a test, six supercells were drawn from the harmonic phonons' own distribution of displacements, with zero-point motion. This is the rms force that the harmonic constants miss in them, as a share of the whole, at the first of 100, 300 and 600 K where it passes 40%. The test's supercell is smaller than the phonons', and has harmonic constants of its own. A large share need not shift an element's mean frequency much.

| T (K) | All atoms of ordering F2-48 | Sb | Tl | Bi |
| --- | --- | --- | --- | --- |
| 300 | 30% | 26% | 45% | 35% |
| 600 | 48% | 38% | 63% | 64% |

Ordering F2-184's thermal expansion couldn't be calculated. It has atoms that moved by 0.35 Å under one sign of the zz strain and 0.08 Å under the other, and so fell into another minimum, which spoils the derivatives with strain. No bar covers anharmonicity beyond the quasi-harmonic level or the functional's error. For these phonons DFT's structure of ordering F2-48 was relaxed afresh in the learned potential, which changed it by −4.2% in volume and up to 0.33 Å in an atom's place. The phonons are those of the result, which can differ from the search's structure too. With the force constants interpolated between the supercell's own wave vectors, ordering F2-48 has imaginary modes down to 0.21i THz, which are left out of any sum that meets them. At q = (0, 4/9, 0) in the conventional cell's reciprocal axes, interpolation gives 0.21i THz, and a supercell that holds that wave vector gives 0.21i THz. So the potential has a weak instability there, and values that hang on the lowest modes are unsure. In ordering F2-48 48% of the rms force at 600 K isn't harmonic, so its values at that temperature and above are rough. For Tl in ordering F2-48 45% of the rms force isn't harmonic at 300 K, so that element's motion is rough from there. Values above room temperature assume that the phase survives. The electrons' heat capacity is left out.


The route over volume fits a parabola to the phonons' free energy and entropy. On the same volumes, other polynomials give:
| T (K) | Fit | Volume expansion (10⁻⁶/K) | Bulk modulus (GPa) |
| --- | --- | --- | --- |
| 300 | Parabola, as above | 53.2 | 30.4 |
| 300 | Cubic | 68.3 | 25.6 |
| 300 | Quartic | 99.0 | 18.5 |
So these quasi-harmonic values hang on the fit's order, which no bar covers. The higher orders also follow the noise more, so they
  don't replace the parabola's.